# Thermoelectric transport: TaBi6SbF40, polymorph F1

The bands are VASP's, in r²SCAN, with a Hubbard U where the polymorph has one.

The nominal charges in TaBi6SbF40 are Ta +5, Bi +5, Sb +5 and F -1.

## Thermoelectric transport in TaBi6SbF40 (F1)

The values are means over the orderings F1-1 (28%) and F1-3 (36%), by the shares that they stand for at 300 K. The other 35% of the polymorph is left out, and may differ. Each is treated as a perfect crystal, so the scattering by disorder among them is left out. The bands, and any rates of scattering, are those of the calculation of the carriers.

## Ordering F1-1

### From the bands alone

The Seebeck coefficient S is the mean entropy that a carrier takes with it, over its charge. It depends on how the time between collisions changes with energy, and not on its size, so with few carriers, all of one kind, the bands nearly settle it. Rigid bands are filled to each doping. Two simple models show how much it hangs on the scattering: one time for all carriers, and a rate in proportion to the density of states, as sound waves give. σ/τ is the conductivity for each second of that one time. A mean S is tr(σS)/tr σ, in which each direction counts by its conductivity, so off-diagonal terms can put it outside the three entries shown. The second model's rate can turn the sign of S, which is that model's doing and no prediction. Where heat excites about as many carriers as the doping gives, electrons and holes cancel in S, which then hangs on the gap and on the ratio of their times.

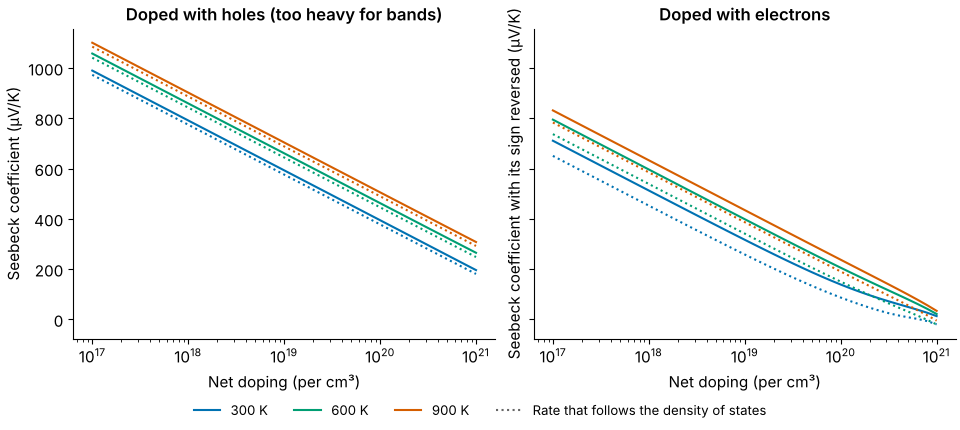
The Seebeck coefficient of ordering F1-1 of TaBi6SbF40 (F1) from its bands alone, for grains side by side. Solid lines give every carrier the same time between collisions, and dotted ones a rate of scattering in proportion to the density of states. Where the carriers are too heavy for bands, the values are only formal.

With holes, which are too heavy for band transport, so that these are formal values, BoltzTraP2's sums give the following, with S in μV/K:

| T (K) | Net doping per cm³ | Fermi level into the band (eV) | S xx | S yy | S zz | Mean S | Mean S in the second model | σ/τ (S/(m s)) |
| --- | --- | --- | --- | --- | --- | --- | --- | --- |
| 300 | 10¹⁷ | −0.264 | +1008 | +994 | +982 | +990 | +973 | 4.32×10¹³ |
| 300 | 3×10¹⁷ | −0.235 | +913 | +899 | +887 | +895 | +878 | 1.30×10¹⁴ |
| 300 | 10¹⁸ | −0.204 | +810 | +795 | +783 | +791 | +774 | 4.32×10¹⁴ |
| 300 | 3×10¹⁸ | −0.176 | +715 | +701 | +689 | +697 | +680 | 1.30×10¹⁵ |
| 300 | 10¹⁹ | −0.144 | +611 | +597 | +585 | +593 | +576 | 4.32×10¹⁵ |
| 300 | 3×10¹⁹ | −0.116 | +517 | +502 | +490 | +498 | +481 | 1.29×10¹⁶ |
| 300 | 10²⁰ | −0.085 | +413 | +398 | +386 | +394 | +378 | 4.26×10¹⁶ |
| 300 | 3×10²⁰ | −0.055 | +319 | +304 | +291 | +300 | +283 | 1.25×10¹⁷ |
| 300 | 10²¹ | −0.021 | +217 | +200 | +185 | +196 | +181 | 3.79×10¹⁷ |
| 600 | 10¹⁷ | −0.571 | +1079 | +1061 | +1038 | +1058 | +1041 | 2.18×10¹³ |
| 600 | 3×10¹⁷ | −0.515 | +984 | +966 | +944 | +963 | +946 | 6.53×10¹³ |
| 600 | 10¹⁸ | −0.452 | +880 | +862 | +840 | +859 | +842 | 2.18×10¹⁴ |
| 600 | 3×10¹⁸ | −0.396 | +786 | +768 | +745 | +764 | +748 | 6.53×10¹⁴ |
| 600 | 10¹⁹ | −0.333 | +682 | +664 | +641 | +661 | +644 | 2.17×10¹⁵ |
| 600 | 3×10¹⁹ | −0.276 | +587 | +569 | +547 | +566 | +549 | 6.51×10¹⁵ |
| 600 | 10²⁰ | −0.214 | +484 | +466 | +443 | +462 | +446 | 2.16×10¹⁶ |
| 600 | 3×10²⁰ | −0.156 | +389 | +371 | +348 | +368 | +351 | 6.40×10¹⁶ |
| 600 | 10²¹ | −0.092 | +286 | +268 | +244 | +265 | +248 | 2.04×10¹⁷ |
| 900 | 10¹⁷ | −0.896 | +1114 | +1104 | +1084 | +1101 | +1085 | 1.44×10¹³ |
| 900 | 3×10¹⁷ | −0.811 | +1020 | +1009 | +989 | +1006 | +990 | 4.33×10¹³ |
| 900 | 10¹⁸ | −0.717 | +916 | +906 | +885 | +902 | +886 | 1.44×10¹⁴ |
| 900 | 3×10¹⁸ | −0.632 | +821 | +811 | +791 | +807 | +792 | 4.33×10¹⁴ |
| 900 | 10¹⁹ | −0.539 | +718 | +707 | +687 | +704 | +688 | 1.44×10¹⁵ |
| 900 | 3×10¹⁹ | −0.453 | +623 | +613 | +592 | +609 | +593 | 4.32×10¹⁵ |
| 900 | 10²⁰ | −0.360 | +519 | +509 | +488 | +505 | +490 | 1.44×10¹⁶ |
| 900 | 3×10²⁰ | −0.274 | +425 | +414 | +394 | +411 | +395 | 4.27×10¹⁶ |
| 900 | 10²¹ | −0.178 | +321 | +311 | +291 | +308 | +292 | 1.38×10¹⁷ |

With four different tenths of the k-points left out of the fit, the mean S at 300 K and 10¹⁹ holes per cm³ is +591.2, +591.2, +593.0 and +591.2.

With electrons, BoltzTraP2's sums give the following, with S in μV/K:

| T (K) | Net doping per cm³ | Fermi level into the band (eV) | S xx | S yy | S zz | Mean S | Mean S in the second model | σ/τ (S/(m s)) |
| --- | --- | --- | --- | --- | --- | --- | --- | --- |
| 300 | 10¹⁷ | −0.150 | −715 | −714 | −701 | −711 | −650 | 2.17×10¹⁵ |
| 300 | 3×10¹⁷ | −0.122 | −620 | −619 | −606 | −616 | −556 | 6.52×10¹⁵ |
| 300 | 10¹⁸ | −0.090 | −516 | −516 | −503 | −512 | −452 | 2.17×10¹⁶ |
| 300 | 3×10¹⁸ | −0.061 | −422 | −421 | −408 | −418 | −359 | 6.50×10¹⁶ |
| 300 | 10¹⁹ | −0.028 | −320 | −320 | −306 | −316 | −258 | 2.15×10¹⁷ |
| 300 | 3×10¹⁹ | +0.005 | −231 | −230 | −216 | −227 | −171 | 6.34×10¹⁷ |
| 300 | 10²⁰ | +0.052 | −144 | −143 | −123 | −138 | −87 | 1.98×10¹⁸ |
| 300 | 3×10²⁰ | +0.115 | −83 | −81 | −46 | −74 | −27 | 5.02×10¹⁸ |
| 300 | 10²¹ | +0.225 | −19 | −14 | +15 | −13 | +20 | 9.85×10¹⁸ |
| 600 | 10¹⁷ | −0.362 | −803 | −800 | −770 | −795 | −737 | 1.67×10¹⁵ |
| 600 | 3×10¹⁷ | −0.306 | −708 | −706 | −676 | −700 | −642 | 5.00×10¹⁵ |
| 600 | 10¹⁸ | −0.243 | −605 | −602 | −572 | −596 | −539 | 1.67×10¹⁶ |
| 600 | 3×10¹⁸ | −0.186 | −510 | −508 | −477 | −502 | −444 | 4.99×10¹⁶ |
| 600 | 10¹⁹ | −0.123 | −407 | −404 | −374 | −398 | −341 | 1.65×10¹⁷ |
| 600 | 3×10¹⁹ | −0.063 | −314 | −311 | −280 | −305 | −248 | 4.88×10¹⁷ |
| 600 | 10²⁰ | +0.008 | −214 | −211 | −178 | −205 | −150 | 1.54×10¹⁸ |
| 600 | 3×10²⁰ | +0.087 | −128 | −125 | −87 | −119 | −67 | 3.95×10¹⁸ |
| 600 | 10²¹ | +0.209 | −28 | −21 | +5 | −21 | +20 | 7.83×10¹⁸ |
| 900 | 10¹⁷ | −0.601 | −839 | −835 | −808 | −831 | −783 | 1.22×10¹⁵ |
| 900 | 3×10¹⁷ | −0.516 | −744 | −741 | −713 | −737 | −688 | 3.64×10¹⁵ |
| 900 | 10¹⁸ | −0.423 | −641 | −637 | −609 | −633 | −585 | 1.21×10¹⁶ |
| 900 | 3×10¹⁸ | −0.337 | −546 | −542 | −515 | −538 | −490 | 3.64×10¹⁶ |
| 900 | 10¹⁹ | −0.243 | −442 | −439 | −411 | −435 | −387 | 1.21×10¹⁷ |
| 900 | 3×10¹⁹ | −0.156 | −348 | −344 | −316 | −340 | −292 | 3.57×10¹⁷ |
| 900 | 10²⁰ | −0.057 | −245 | −241 | −213 | −237 | −190 | 1.13×10¹⁸ |
| 900 | 3×10²⁰ | +0.045 | −151 | −146 | −119 | −143 | −99 | 2.96×10¹⁸ |
| 900 | 10²¹ | +0.190 | −39 | −32 | −17 | −34 | +5 | 6.13×10¹⁸ |

With four different tenths of the k-points left out of the fit, the mean S at 300 K and 10¹⁹ electrons per cm³ is −316.3, −316.6, −316.4 and −315.9.

## Ordering F1-3

### From the bands alone

The Seebeck coefficient S is the mean entropy that a carrier takes with it, over its charge. It depends on how the time between collisions changes with energy, and not on its size, so with few carriers, all of one kind, the bands nearly settle it. Rigid bands are filled to each doping. Two simple models show how much it hangs on the scattering: one time for all carriers, and a rate in proportion to the density of states, as sound waves give. σ/τ is the conductivity for each second of that one time. A mean S is tr(σS)/tr σ, in which each direction counts by its conductivity, so off-diagonal terms can put it outside the three entries shown. The second model's rate can turn the sign of S, which is that model's doing and no prediction. Where heat excites about as many carriers as the doping gives, electrons and holes cancel in S, which then hangs on the gap and on the ratio of their times.

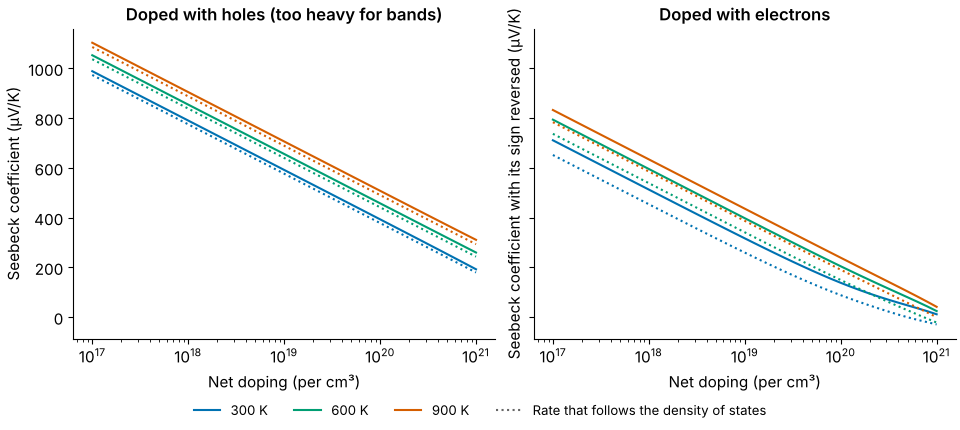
The Seebeck coefficient of ordering F1-3 of TaBi6SbF40 (F1) from its bands alone, for grains side by side. Solid lines give every carrier the same time between collisions, and dotted ones a rate of scattering in proportion to the density of states. Where the carriers are too heavy for bands, the values are only formal.

With holes, which are too heavy for band transport, so that these are formal values, BoltzTraP2's sums give the following, with S in μV/K:

| T (K) | Net doping per cm³ | Fermi level into the band (eV) | S xx | S yy | S zz | Mean S | Mean S in the second model | σ/τ (S/(m s)) |
| --- | --- | --- | --- | --- | --- | --- | --- | --- |
| 300 | 10¹⁷ | −0.264 | +1012 | +998 | +975 | +989 | +974 | 4.88×10¹³ |
| 300 | 3×10¹⁷ | −0.236 | +917 | +903 | +880 | +894 | +879 | 1.46×10¹⁴ |
| 300 | 10¹⁸ | −0.205 | +814 | +799 | +776 | +791 | +775 | 4.88×10¹⁴ |
| 300 | 3×10¹⁸ | −0.176 | +719 | +705 | +682 | +696 | +681 | 1.46×10¹⁵ |
| 300 | 10¹⁹ | −0.145 | +615 | +601 | +578 | +592 | +577 | 4.88×10¹⁵ |
| 300 | 3×10¹⁹ | −0.116 | +520 | +506 | +483 | +497 | +482 | 1.46×10¹⁶ |
| 300 | 10²⁰ | −0.085 | +417 | +402 | +379 | +393 | +378 | 4.82×10¹⁶ |
| 300 | 3×10²⁰ | −0.056 | +322 | +307 | +284 | +298 | +284 | 1.41×10¹⁷ |
| 300 | 10²¹ | −0.022 | +217 | +201 | +178 | +193 | +180 | 4.31×10¹⁷ |
| 600 | 10¹⁷ | −0.573 | +1072 | +1056 | +1045 | +1053 | +1037 | 2.29×10¹³ |
| 600 | 3×10¹⁷ | −0.516 | +978 | +961 | +950 | +958 | +942 | 6.86×10¹³ |
| 600 | 10¹⁸ | −0.454 | +874 | +858 | +846 | +855 | +839 | 2.29×10¹⁴ |
| 600 | 3×10¹⁸ | −0.397 | +779 | +763 | +752 | +760 | +744 | 6.86×10¹⁴ |
| 600 | 10¹⁹ | −0.335 | +675 | +659 | +648 | +656 | +640 | 2.28×10¹⁵ |
| 600 | 3×10¹⁹ | −0.278 | +581 | +565 | +553 | +562 | +546 | 6.84×10¹⁵ |
| 600 | 10²⁰ | −0.216 | +477 | +461 | +450 | +458 | +442 | 2.27×10¹⁶ |
| 600 | 3×10²⁰ | −0.158 | +382 | +366 | +355 | +363 | +347 | 6.71×10¹⁶ |
| 600 | 10²¹ | −0.094 | +279 | +262 | +252 | +260 | +243 | 2.13×10¹⁷ |
| 900 | 10¹⁷ | −0.899 | +1115 | +1103 | +1101 | +1103 | +1086 | 1.48×10¹³ |
| 900 | 3×10¹⁷ | −0.814 | +1020 | +1008 | +1006 | +1009 | +991 | 4.43×10¹³ |
| 900 | 10¹⁸ | −0.720 | +917 | +904 | +903 | +905 | +888 | 1.48×10¹⁴ |
| 900 | 3×10¹⁸ | −0.635 | +822 | +810 | +808 | +810 | +793 | 4.43×10¹⁴ |
| 900 | 10¹⁹ | −0.542 | +718 | +706 | +704 | +707 | +689 | 1.48×10¹⁵ |
| 900 | 3×10¹⁹ | −0.457 | +623 | +611 | +610 | +612 | +595 | 4.43×10¹⁵ |
| 900 | 10²⁰ | −0.363 | +520 | +508 | +506 | +508 | +491 | 1.47×10¹⁶ |
| 900 | 3×10²⁰ | −0.277 | +425 | +413 | +412 | +414 | +397 | 4.38×10¹⁶ |
| 900 | 10²¹ | −0.182 | +322 | +310 | +309 | +311 | +293 | 1.41×10¹⁷ |

With four different tenths of the k-points left out of the fit, the mean S at 300 K and 10¹⁹ holes per cm³ is +591.7, +590.8, +591.4 and +590.9.

With electrons, BoltzTraP2's sums give the following, with S in μV/K:

| T (K) | Net doping per cm³ | Fermi level into the band (eV) | S xx | S yy | S zz | Mean S | Mean S in the second model | σ/τ (S/(m s)) |
| --- | --- | --- | --- | --- | --- | --- | --- | --- |
| 300 | 10¹⁷ | −0.150 | −713 | −711 | −709 | −711 | −652 | 2.17×10¹⁵ |
| 300 | 3×10¹⁷ | −0.122 | −618 | −617 | −614 | −617 | −557 | 6.50×10¹⁵ |
| 300 | 10¹⁸ | −0.090 | −515 | −513 | −510 | −513 | −454 | 2.17×10¹⁶ |
| 300 | 3×10¹⁸ | −0.061 | −420 | −419 | −416 | −419 | −360 | 6.48×10¹⁶ |
| 300 | 10¹⁹ | −0.029 | −319 | −317 | −314 | −317 | −260 | 2.15×10¹⁷ |
| 300 | 3×10¹⁹ | +0.005 | −229 | −228 | −224 | −227 | −173 | 6.33×10¹⁷ |
| 300 | 10²⁰ | +0.052 | −141 | −139 | −133 | −138 | −89 | 1.99×10¹⁸ |
| 300 | 3×10²⁰ | +0.116 | −79 | −76 | −59 | −73 | −25 | 5.07×10¹⁸ |
| 300 | 10²¹ | +0.221 | −19 | −12 | +11 | −12 | +29 | 9.51×10¹⁸ |
| 600 | 10¹⁷ | −0.363 | −800 | −796 | −782 | −794 | −737 | 1.66×10¹⁵ |
| 600 | 3×10¹⁷ | −0.306 | −705 | −702 | −687 | −699 | −643 | 4.98×10¹⁵ |
| 600 | 10¹⁸ | −0.243 | −602 | −598 | −584 | −596 | −539 | 1.66×10¹⁶ |
| 600 | 3×10¹⁸ | −0.186 | −507 | −503 | −489 | −501 | −444 | 4.97×10¹⁶ |
| 600 | 10¹⁹ | −0.123 | −404 | −400 | −386 | −398 | −341 | 1.65×10¹⁷ |
| 600 | 3×10¹⁹ | −0.064 | −311 | −307 | −292 | −305 | −248 | 4.86×10¹⁷ |
| 600 | 10²⁰ | +0.008 | −211 | −207 | −190 | −205 | −149 | 1.53×10¹⁸ |
| 600 | 3×10²⁰ | +0.087 | −126 | −121 | −101 | −118 | −65 | 3.91×10¹⁸ |
| 600 | 10²¹ | +0.206 | −31 | −23 | −7 | −25 | +22 | 7.62×10¹⁸ |
| 900 | 10¹⁷ | −0.603 | −839 | −834 | −820 | −833 | −784 | 1.19×10¹⁵ |
| 900 | 3×10¹⁷ | −0.518 | −744 | −739 | −725 | −738 | −689 | 3.58×10¹⁵ |
| 900 | 10¹⁸ | −0.424 | −640 | −636 | −622 | −635 | −586 | 1.19×10¹⁶ |
| 900 | 3×10¹⁸ | −0.339 | −546 | −541 | −527 | −540 | −491 | 3.57×10¹⁶ |
| 900 | 10¹⁹ | −0.245 | −442 | −437 | −423 | −436 | −387 | 1.18×10¹⁷ |
| 900 | 3×10¹⁹ | −0.158 | −348 | −343 | −329 | −342 | −293 | 3.50×10¹⁷ |
| 900 | 10²⁰ | −0.058 | −245 | −240 | −226 | −239 | −191 | 1.11×10¹⁸ |
| 900 | 3×10²⁰ | +0.043 | −152 | −147 | −133 | −146 | −99 | 2.89×10¹⁸ |
| 900 | 10²¹ | +0.184 | −45 | −39 | −32 | −42 | 0 | 6.03×10¹⁸ |

With four different tenths of the k-points left out of the fit, the mean S at 300 K and 10¹⁹ electrons per cm³ is −316.7, −317.0, −316.8 and −316.1.

### With calculated scattering

The power factor S²σ needs the time between collisions, which the calculation of the mobility gave state by state. The figure of merit is zT = S²σT/(κₑ + κₗ), where κₑ is the heat that the carriers conduct and κₗ the lattice's. The means are for grains side by side, which is the most that a polycrystal can conduct. In their Seebeck coefficient each direction counts by its conductivity, whereas AMSET's printout, shown with the mobility, has the plain mean. By convention here, the highest power factor is sought only where the Seebeck coefficient is at least 100 μV/K in size, and the highest zT at any doping. L = κₑ/σT is the Lorenz number, which tends to π²k²/3e² in a metal. The lattice's conductivity is the polymorph's mean from its phonons in the learned potential, with that calculation's limits, which grow when it is hot: 0.76 W/(m K) at 300 K, 0.62 W/(m K) at 600 K and 0.57 W/(m K) at 900 K.

With electrons at 300 K, the tensors that AMSET returned give:

| Electrons per cm³ | σ (S/cm) | S (μV/K) | S²σ (μW/(cm K²)) | κₑ (W/(m K)) | L (10⁻⁸ V²/K²) | zT |
| --- | --- | --- | --- | --- | --- | --- |
| 3×10¹⁷ | 0.169 | −568 | 0.0545 | 6.94×10⁻⁵ | 1.37 | 0.0021 |
| 10¹⁸ | 0.538 | −467 | 0.118 | 2.25×10⁻⁴ | 1.39 | 0.0046 |
| 3×10¹⁸ | 1.52 | −377 | 0.216 | 6.51×10⁻⁴ | 1.43 | 0.0085 |
| 10¹⁹ | 4.67 | −279 | 0.365 | 0.00209 | 1.49 | 0.014 |
| 3×10¹⁹ | 12.6 | −196 | 0.481 | 0.00589 | 1.56 | 0.019 |
| 10²⁰ | 34.3 | −119 | 0.482 | 0.0167 | 1.62 | 0.019 |
| 3×10²⁰ | 75.2 | −58 | 0.257 | 0.0366 | 1.62 | 0.0096 |
| 10²¹ | 101 | +1 | 2.26×10⁻⁴ | 0.0497 | 1.64 | 8.3×10⁻⁶ |

The power factor peaks, between those rows, at 0.510 μW/(cm K²), with 5.8×10¹⁹ electrons per cm³ and S = −151 μV/K. The coarser mesh gives 0.514. The figure of merit peaks, between those rows, at 0.0198, with 5.5×10¹⁹ electrons per cm³ and S = −156 μV/K. The coarser mesh gives 0.0199. The best row has zT = 4.81×10⁻⁵ W/(m K²) × 300 K / (0.00589 + 0.763) W/(m K) = 0.019.

With electrons at 600 K, the tensors that AMSET returned give:

| Electrons per cm³ | σ (S/cm) | S (μV/K) | S²σ (μW/(cm K²)) | κₑ (W/(m K)) | L (10⁻⁸ V²/K²) | zT |
| --- | --- | --- | --- | --- | --- | --- |
| 3×10¹⁷ | 0.0456 | −672 | 0.0206 | 2.86×10⁻⁵ | 1.04 | 0.0020 |
| 10¹⁸ | 0.150 | −570 | 0.0486 | 9.37×10⁻⁵ | 1.04 | 0.0047 |
| 3×10¹⁸ | 0.441 | −476 | 0.100 | 2.75×10⁻⁴ | 1.04 | 0.0097 |
| 10¹⁹ | 1.42 | −374 | 0.199 | 8.85×10⁻⁴ | 1.04 | 0.019 |
| 3×10¹⁹ | 4.03 | −282 | 0.321 | 0.00252 | 1.04 | 0.031 |
| 10²⁰ | 11.9 | −185 | 0.404 | 0.00747 | 1.05 | 0.039 |
| 3×10²⁰ | 27.2 | −101 | 0.277 | 0.0171 | 1.05 | 0.026 |
| 10²¹ | 42.8 | −10 | 0.00425 | 0.0288 | 1.12 | 4.0×10⁻⁴ |

The power factor peaks, between those rows, at 0.404 μW/(cm K²), with 9.4×10¹⁹ electrons per cm³ and S = −190 μV/K. The coarser mesh gives 0.408. The figure of merit peaks, between those rows, at 0.0389, with 9.4×10¹⁹ electrons per cm³ and S = −190 μV/K. The coarser mesh gives 0.0393. The best row has zT = 4.04×10⁻⁵ W/(m K²) × 600 K / (0.00747 + 0.616) W/(m K) = 0.039.

With electrons at 900 K, the tensors that AMSET returned give:

| Electrons per cm³ | σ (S/cm) | S (μV/K) | S²σ (μW/(cm K²)) | κₑ (W/(m K)) | L (10⁻⁸ V²/K²) | zT |
| --- | --- | --- | --- | --- | --- | --- |
| 3×10¹⁷ | 0.0190 | −719 | 0.00984 | 1.18×10⁻⁵ | 0.69 | 0.0015 |
| 10¹⁸ | 0.0630 | −616 | 0.0239 | 3.89×10⁻⁵ | 0.69 | 0.0038 |
| 3×10¹⁸ | 0.187 | −521 | 0.0508 | 1.15×10⁻⁴ | 0.68 | 0.0080 |
| 10¹⁹ | 0.608 | −418 | 0.106 | 3.72×10⁻⁴ | 0.68 | 0.017 |
| 3×10¹⁹ | 1.75 | −325 | 0.185 | 0.00107 | 0.68 | 0.029 |
| 10²⁰ | 5.31 | −222 | 0.263 | 0.00327 | 0.68 | 0.041 |
| 3×10²⁰ | 12.9 | −130 | 0.219 | 0.00811 | 0.70 | 0.034 |
| 10²¹ | 23.1 | −28 | 0.0178 | 0.0166 | 0.80 | 0.0027 |

The power factor peaks, between those rows, at 0.269 μW/(cm K²), with 1.4×10²⁰ electrons per cm³ and S = −194 μV/K. The coarser mesh gives 0.270. The figure of merit peaks, between those rows, at 0.0419, with 1.4×10²⁰ electrons per cm³ and S = −194 μV/K. The coarser mesh gives 0.0422. The best row has zT = 2.63×10⁻⁵ W/(m K²) × 900 K / (0.00327 + 0.572) W/(m K) = 0.041.

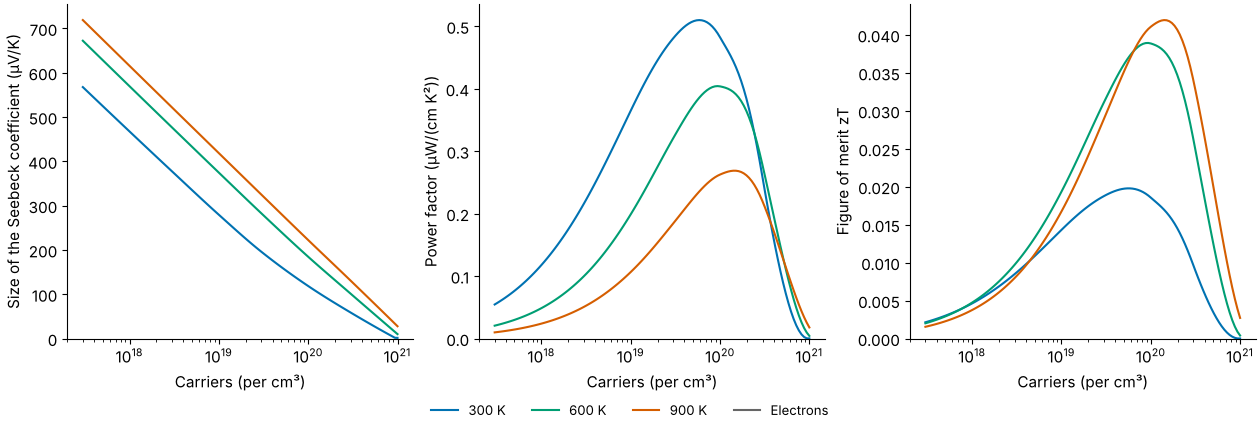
The Seebeck coefficient, power factor and figure of merit of ordering F1-3 of TaBi6SbF40 (F1) against doping, for grains side by side, with calculated scattering rates. Each curve ends at 10²¹ per cm³, or sooner where the Fermi level lies too deep in the band for these sums. The free path is too short for the Boltzmann equation for electrons at 300, 600 and 900 K.

### Limits

The error bar on a Seebeck coefficient from the bands alone is its largest change when a tenth of the k-points is left out of the fit. That covers the sampling alone, and not the functional or the model. No power factor of F1-1 is given for holes. The holes' conductivity mass is over 3 electron masses, so they would go only about an atomic spacing between collisions, and band transport doesn't describe them. No power factor of F1-1 is given for electrons. It would need the elastic constants of this cell from DFT. The holes are so heavy that they may hop, and the Seebeck coefficient of a band then doesn't apply. The bands are taken as rigid, and as they are at 0 K. Whether the crystal can be doped so far, or survives these temperatures, isn't decided here.
